# The melt: density, structure, diffusion, conductivity and viscosity: Ra2HoIn2I13, polymorph S1

The nominal charges in Ra2HoIn2I13 are Ra +2, Ho +3, In +3 and I -1.

Classical molecular dynamics of the melt in the open learned potential PET-MAD (pet-mad-s v1.6.0), which learned r²SCAN, with diffusion from mean squared displacements and viscosity from the Green–Kubo relation. A melt has no memory of a polymorph, so this holds for the composition. The box holds 144 atoms for 41 ps, so the melt cannot part into two liquids or lose a gas as a real one might, and diffusion in so small a box is somewhat too slow. The nuclei are classical, and the potential has no explicit electrons. PET-MAD has no spin–orbit coupling, and no bar covers that. The atomic mass is taken as 226 for Ra, and the heat and damage of radioactive decay are left out.

A box of 144 atoms was melted at 1473 K and drawn out into a cube. Copies were run at 1.05, 1.2 and 1.35 times 830 K, a working value that was set from the runs on polymorph S1 and is not a melting point. Each settled for 6 ps and was measured for 10 ps at zero pressure, and then ran for 25 ps at its mean volume with a weak thermostat. The time step was 3 fs.

A run is left out if it swelled to over 2.5 times the volume of the crystal at rest, as when something boils off, or if its volume drifted steadily by over 6% from the first three tenths of the measured stretch to the last three. So is any run hotter than one that swelled.

| T (K) | Volume over the crystal's | Drift (%) | Kept |
| --- | --- | --- | --- |
| 870 | 1.34 ± 0.03 | 4.4 | yes |
| 1000 | 1.43 ± 0.04 | 6.4 | no |
| 1120 | 1.42 ± 0.03 | 1.0 | no |

At 870 K the volume still changed by over 3%, so the values there are rough.

## Density and heat capacity

The enthalpy is measured from the crystal at rest, whose volume is 48.99 Å³ per atom. Errors are from five blocks, and are doubled, since a melt's blocks are correlated. The density is 1.66054 × 138.688/V, where 138.688 is the mean atomic mass.

| T set (K) | T found (K) | Enthalpy (meV/atom) | V (Å³/atom) | Density (g/cm³) |
| --- | --- | --- | --- | --- |
| 870 | 858 | 290.1 ± 4.3 | 65.53 ± 1.31 | 3.514 ± 0.070 |

A melt that is still settling, or boiling, shows a drift. These are successive tenths of each measured stretch, as the enthalpy and V.

| Tenth | 870 K |
| --- | --- |
| 1 | 300.5, 63.21 |
| 2 | 283.8, 64.70 |
| 3 | 285.1, 65.44 |
| 4 | 295.7, 65.54 |
| 5 | 297.6, 64.04 |
| 6 | 295.6, 64.89 |
| 7 | 287.3, 65.20 |
| 8 | 285.9, 65.98 |
| 9 | 286.3, 68.40 |
| 10 | 283.4, 67.56 |

## Structure

g(r) is the density of one element's atoms at a distance r from another's, over their mean density. It was gathered in steps of 0.05 Å, and is printed in steps of 0.1 Å from the first that isn't empty.

At 870 K:

| r (Å) | In–In | In–I | In–Ho | In–Ra | I–I | I–Ho | I–Ra | Ho–Ho | Ho–Ra | Ra–Ra |
| --- | --- | --- | --- | --- | --- | --- | --- | --- | --- | --- |
| 2.45 | 0 | 0.21 | 0 | 0 | 0 | 0 | 0 | 0 | 0 | 0 |
| 2.55 | 0 | 2.57 | 0 | 0 | 0 | 0 | 0 | 0 | 0 | 0 |
| 2.65 | 0 | 8.73 | 0 | 0 | 0 | 0.10 | 0 | 0 | 0 | 0 |
| 2.75 | 0 | 11.79 | 0 | 0 | 0 | 0.77 | 0 | 0 | 0 | 0 |
| 2.85 | 0 | 7.75 | 0 | 0 | 0 | 3.49 | 0 | 0 | 0 | 0 |
| 2.95 | 0 | 3.93 | 0 | 0 | 0 | 6.33 | 0.02 | 0 | 0 | 0 |
| 3.05 | 0 | 1.51 | 0 | 0 | 0 | 8.93 | 0.14 | 0 | 0 | 0 |
| 3.15 | 0 | 0.58 | 0 | 0 | 0.01 | 7.65 | 0.62 | 0 | 0 | 0 |
| 3.25 | 0 | 0.21 | 0.09 | 0 | 0.02 | 5.77 | 1.83 | 0 | 0 | 0 |
| 3.35 | 0 | 0.12 | 0 | 0 | 0.07 | 3.61 | 3.37 | 0 | 0 | 0 |
| 3.45 | 0 | 0.10 | 0.15 | 0 | 0.16 | 2.54 | 4.36 | 0 | 0 | 0 |
| 3.55 | 0 | 0.11 | 0.07 | 0 | 0.30 | 1.33 | 4.69 | 0 | 0 | 0 |
| 3.65 | 0 | 0.08 | 0.48 | 0 | 0.54 | 0.89 | 4.16 | 0.28 | 0 | 0 |
| 3.75 | 0 | 0.15 | 0.71 | 0.06 | 0.88 | 0.70 | 3.57 | 0 | 0 | 0 |
| 3.85 | 0 | 0.13 | 1.11 | 0.06 | 1.25 | 0.47 | 3.06 | 0 | 0.12 | 0 |
| 3.95 | 0 | 0.21 | 1.77 | 0.29 | 1.45 | 0.43 | 2.59 | 0.70 | 0.12 | 0 |
| 4.05 | 0 | 0.14 | 2.13 | 0.39 | 1.88 | 0.31 | 2.11 | 0.45 | 0.56 | 0 |
| 4.15 | 0.11 | 0.19 | 2.51 | 0.51 | 2.15 | 0.27 | 1.64 | 0.43 | 0.26 | 0 |
| 4.25 | 0.10 | 0.32 | 2.44 | 0.71 | 2.25 | 0.18 | 1.43 | 1.43 | 1.36 | 0.15 |
| 4.35 | 0.05 | 0.31 | 2.13 | 1.14 | 2.29 | 0.19 | 0.98 | 0.77 | 1.60 | 0.29 |
| 4.45 | 0.14 | 0.40 | 2.12 | 1.11 | 2.25 | 0.23 | 0.88 | 0.93 | 2.27 | 0.55 |
| 4.55 | 0.18 | 0.37 | 2.75 | 1.22 | 2.15 | 0.20 | 0.79 | 1.06 | 2.14 | 0.57 |
| 4.65 | 0.17 | 0.51 | 1.74 | 1.57 | 1.93 | 0.25 | 0.67 | 1.35 | 2.16 | 0.85 |
| 4.75 | 0.08 | 0.56 | 2.20 | 1.85 | 1.76 | 0.26 | 0.63 | 1.63 | 1.82 | 1.10 |
| 4.85 | 0.12 | 0.63 | 1.71 | 1.68 | 1.53 | 0.23 | 0.68 | 0.94 | 1.99 | 1.25 |
| 4.95 | 0.15 | 0.63 | 1.61 | 1.31 | 1.32 | 0.30 | 0.50 | 2.10 | 2.44 | 1.72 |
| 5.05 | 0.22 | 0.69 | 1.29 | 1.51 | 1.12 | 0.34 | 0.44 | 2.43 | 2.01 | 1.87 |
| 5.15 | 0.14 | 0.69 | 0.86 | 1.46 | 1.00 | 0.44 | 0.43 | 1.66 | 2.35 | 1.90 |
| 5.25 | 0.26 | 0.73 | 1.13 | 1.28 | 0.86 | 0.46 | 0.45 | 0.94 | 1.83 | 1.99 |
| 5.35 | 0.29 | 0.82 | 0.67 | 0.93 | 0.78 | 0.60 | 0.41 | 1.03 | 1.70 | 2.43 |
| 5.45 | 0.25 | 0.76 | 0.77 | 0.96 | 0.74 | 0.68 | 0.44 | 1.36 | 1.76 | 2.07 |
| 5.55 | 0.54 | 0.85 | 0.57 | 1.36 | 0.70 | 0.75 | 0.45 | 1.55 | 1.46 | 2.38 |
| 5.65 | 0.26 | 0.95 | 0.69 | 1.02 | 0.67 | 0.77 | 0.43 | 1.04 | 1.72 | 2.50 |
| 5.75 | 0.47 | 0.92 | 0.50 | 1.08 | 0.74 | 0.81 | 0.54 | 0.44 | 1.30 | 2.41 |
| 5.85 | 0.45 | 0.91 | 0.40 | 1.30 | 0.71 | 0.97 | 0.51 | 0.86 | 1.82 | 2.20 |
| 5.95 | 0.60 | 0.98 | 0.29 | 0.91 | 0.71 | 0.98 | 0.64 | 1.24 | 1.32 | 2.23 |

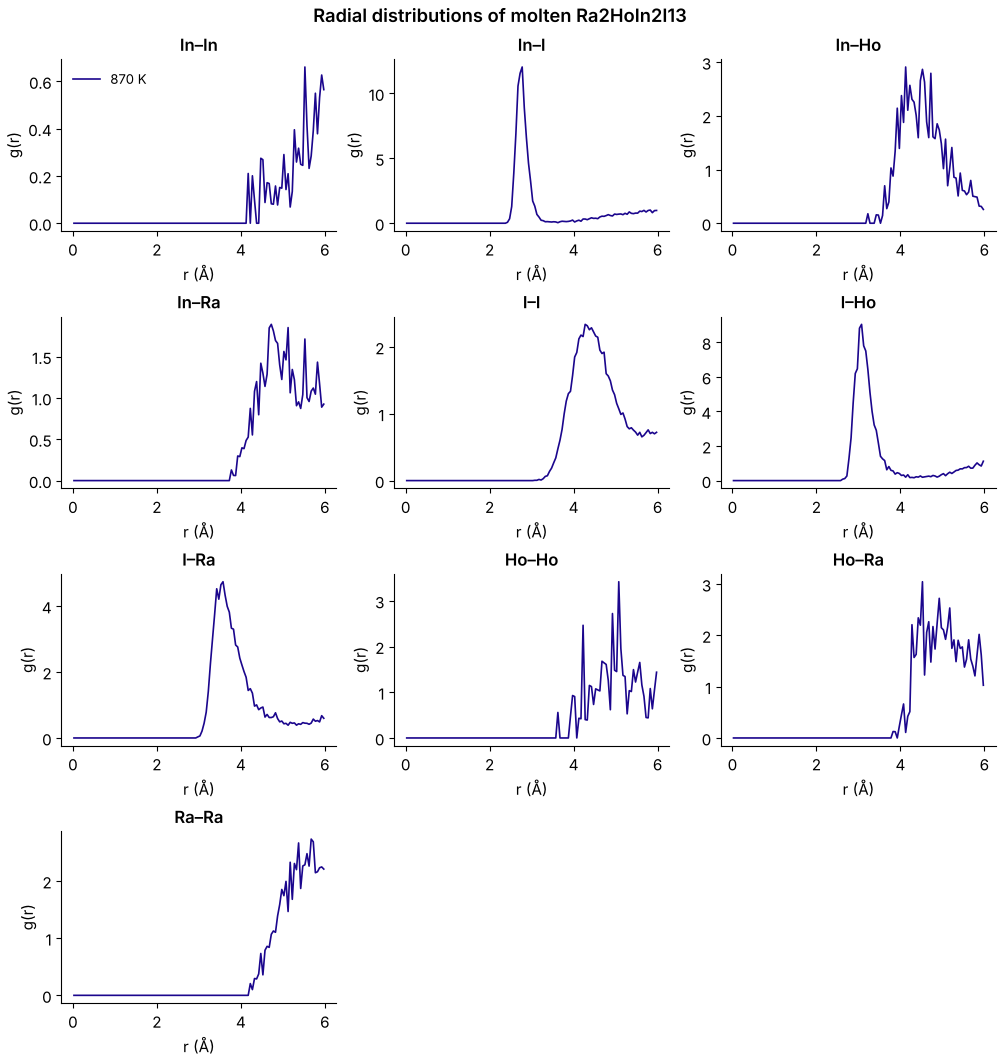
The radial distribution of each pair of elements in molten Ra2HoIn2I13, at 870 K.

The number of neighbours is the integral of 4πr²ρ g(r) out to the minimum after the first peak, on the finer steps. A peak under 0.8 doesn't count, and a pair is left out unless g(r), smoothed, then falls to under 1 and under 0.6 of the peak within the range gathered.

| T (K) | Pair | Peak (Å) | Height | Minimum (Å) | Of the second round the first | Of the first round the second |
| --- | --- | --- | --- | --- | --- | --- |
| 870 | In–I | 2.78 | 12.0 | 3.60 | 4.04 | 0.62 |
| 870 | In–Ra | 4.73 | 1.9 | 5.40 | 0.83 | 0.83 |
| 870 | I–I | 4.28 | 2.3 | 5.65 | 8.49 | 8.49 |
| 870 | I–Ho | 3.08 | 9.0 | 4.35 | 0.48 | 6.20 |
| 870 | I–Ra | 3.58 | 4.7 | 5.35 | 1.29 | 8.38 |

## Diffusion

The mean squared displacement of In, in Å²:

| Time (ps) | 870 K |
| --- | --- |
| 0.1 | 0.11 |
| 0.2 | 0.27 |
| 0.3 | 0.47 |
| 0.5 | 0.77 |
| 0.8 | 1.31 |
| 1.1 | 1.84 |
| 1.7 | 2.80 |
| 2.5 | 3.86 |
| 3.8 | 5.32 |
| 5.0 | 6.68 |
| 6.2 | 7.80 |
| 7.5 | 8.94 |
| 8.8 | 10.03 |
| 10.0 | 11.35 |

The mean squared displacement of I, in Å²:

| Time (ps) | 870 K |
| --- | --- |
| 0.1 | 0.14 |
| 0.2 | 0.44 |
| 0.3 | 0.74 |
| 0.5 | 1.26 |
| 0.8 | 1.97 |
| 1.1 | 2.64 |
| 1.7 | 3.78 |
| 2.5 | 4.99 |
| 3.8 | 6.66 |
| 5.0 | 8.35 |
| 6.2 | 9.73 |
| 7.5 | 11.23 |
| 8.8 | 12.75 |
| 10.0 | 14.19 |

The mean squared displacement of Ho, in Å²:

| Time (ps) | 870 K |
| --- | --- |
| 0.1 | 0.10 |
| 0.2 | 0.25 |
| 0.3 | 0.39 |
| 0.5 | 0.65 |
| 0.8 | 0.99 |
| 1.1 | 1.36 |
| 1.7 | 2.00 |
| 2.5 | 2.75 |
| 3.8 | 4.10 |
| 5.0 | 5.43 |
| 6.2 | 6.65 |
| 7.5 | 8.23 |
| 8.8 | 9.52 |
| 10.0 | 10.30 |

The mean squared displacement of Ra, in Å²:

| Time (ps) | 870 K |
| --- | --- |
| 0.1 | 0.09 |
| 0.2 | 0.29 |
| 0.3 | 0.51 |
| 0.5 | 0.93 |
| 0.8 | 1.41 |
| 1.1 | 1.82 |
| 1.7 | 2.51 |
| 2.5 | 3.31 |
| 3.8 | 4.72 |
| 5.0 | 6.17 |
| 6.2 | 7.46 |
| 7.5 | 9.20 |
| 8.8 | 10.91 |
| 10.0 | 12.34 |

D is a sixth of the slope between a tenth and four tenths of the run, with an error from resampling the atoms. The table has it in 10⁻⁵ cm²/s, which is a tenth of an Å²/ps.

| Element | 870 K |
| --- | --- |
| In | 1.62 ± 0.36 |
| I | 2.02 ± 0.15 |
| Ho | 1.72 ± 0.35 |
| Ra | 2.02 ± 0.33 |

## Ionic conductivity

If the ions moved independently with their nominal charges, σ would be Σ N q² D / (V kT), which is 16.02 S/cm when q is in e, D in Å²/ps, V in Å³ and kT in eV. At 870 K that is 16.02 × (16 × 3² × 0.1618 + 104 × 1² × 0.2023 + 8 × 3² × 0.1721 + 16 × 2² × 0.2016)/(9439 × 0.0750) = 1.58 S/cm. Ions that are bound in a complex move together and carry less. So the second value uses the growth of the squared total dipole, Σ q r, between 1 and 3 ps, in the place of 6 t Σ N q² D. Its error is from five blocks.

| T (K) | Independent (S/cm) | Dipole's growth over 6 t V (e²/Å ps) | Together (S/cm) |
| --- | --- | --- | --- |
| 870 | 1.58 ± 0.14 | 1.57e-3 ± 2.97e-4 | 0.34 ± 0.06 |

## Viscosity

The viscosity is V/kT times the integral of a shear stress's correlation with itself. Five independent shear stresses were followed, each in two halves of the run, and the error is the standard error of those ten. The table has the integral in mPa s against its upper limit.

| Limit (ps) | 870 K |
| --- | --- |
| 0.2 | 0.64 ± 0.03 |
| 0.4 | 0.67 ± 0.07 |
| 0.6 | 0.71 ± 0.10 |
| 0.8 | 0.80 ± 0.11 |
| 1.0 | 0.86 ± 0.13 |
| 1.2 | 0.90 ± 0.15 |
| 1.4 | 0.95 ± 0.18 |
| 1.6 | 0.96 ± 0.19 |
| 1.8 | 0.93 ± 0.17 |
| 2.0 | 0.94 ± 0.19 |
| 2.2 | 0.94 ± 0.21 |
| 2.4 | 0.93 ± 0.24 |
| 2.6 | 0.96 ± 0.28 |
| 2.8 | 1.05 ± 0.30 |
| 3.0 | 1.12 ± 0.32 |
| 3.2 | 1.15 ± 0.34 |
| 3.4 | 1.13 ± 0.36 |
| 3.6 | 1.12 ± 0.36 |
| 3.8 | 1.16 ± 0.38 |
| 4.0 | 1.21 ± 0.38 |

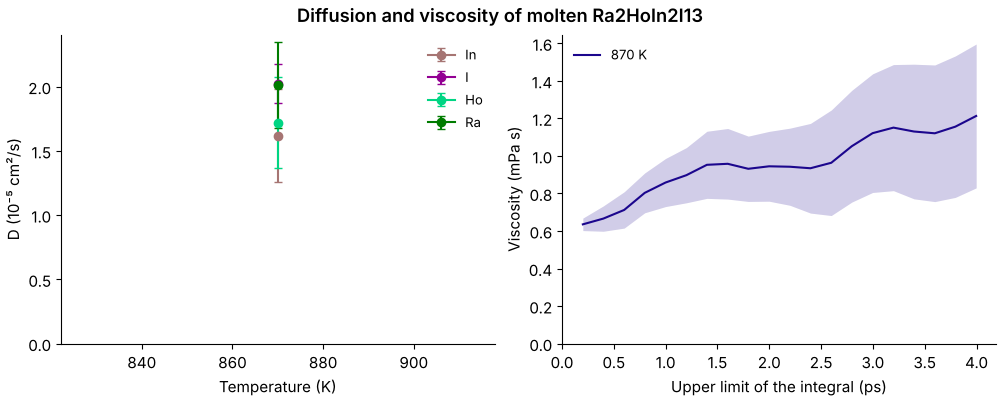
Each element's diffusion coefficient in molten Ra2HoIn2I13 at the one temperature that was kept (left), and the Green–Kubo integral of its shear stress with its standard error (right). Its noise grows with the limit, so a viscosity is read from the first stretch that rises by under 15%, if there is one, and leaves out any later drift.

Noise grows with the limit, so the value taken is the mean over the first stretch, from 0.6, 1, 1.4 or 2 ps to twice that, in which the integral rises by under 15%. Half that stretch's change is added to its error in quadrature. Failing such a stretch the last is used, and gives only a lower limit if the rise is larger than the error. At 870 K it is 0.92 ± 0.17 mPa s, from 1 to 2 ps.
